# Inelastic neutron scattering: Hg3Bi5Cl28, polymorph F1

The nominal charges in Hg3Bi5Cl28 are Hg +1, Bi +5 and Cl -1.

The phonons here are calculated in the learned interatomic potential that was used for the structure search.

A neutron that creates a phonon loses that phonon's energy, so the scattering at each momentum transfer Q maps the spectrum. For one mode of angular frequency ω and eigenvector e, the strength is |Σ b·exp(−Q·U·Q/2)·(Q·e)/√m|²·(n + 1)·ħ/(2ω). Σ runs over the primitive cell's N atoms, b is the natural element's coherent scattering length in pymatgen's table, U the atom's mean square displacement, m its mass and n the mode's occupation. The dynamical matrix is taken at Q with the atoms' positions in its phases, so e already holds the phase factor through which the atoms interfere. S(Q, E) is the sum of the strengths in an energy bin, averaged over the directions of Q, and divided by N and by the bin's width. Modes under 0.1 THz are left out.

Polymorph F1's values are those of ordering F1-1 (P1, 36 atoms) alone. It stands for 100% of the weight at 300 K, which is its own and that of any other orderings that weren't calculated and are assigned to it. It is periodic, so disorder among the sites isn't included.

## Polymorph F1

The phonons are the learned potential's, from a supercell of 1620 atoms. In each of 40 shells of Q, 0.25 1/Å thick, 100 vectors were drawn at random. The table gives S(Q, E) in thousandths of fm² per meV and atom, averaged over ranges of Q in 1/Å. Empty rows are skipped. Below the optical modes the scattering comes from few of the vectors, and is the least sure. Warming fills the low modes, but its thermal factor also weakens every one-phonon line, so the warm spectrum can lie under the cold one at high energies.

| Energy (meV) | 20 K, Q 0 to 2 | 20 K, Q 2 to 4 | 20 K, Q 4 to 6 | 20 K, Q 6 to 8 | 20 K, Q 8 to 10 | 300 K, Q 2 to 10 |
| --- | --- | --- | --- | --- | --- | --- |
| 0.0 to 1.8 | 16.2 | 233.5 | 458.3 | 851.5 | 1172.4 | 1466.9 |
| 1.8 to 3.6 | 47.0 | 463.7 | 1096.3 | 1860.0 | 2460.8 | 2030.1 |
| 3.6 to 5.4 | 40.6 | 373.4 | 853.4 | 1468.6 | 1924.7 | 1160.7 |
| 5.4 to 7.1 | 30.3 | 240.9 | 564.8 | 891.2 | 1204.9 | 534.3 |
| 7.1 to 8.9 | 26.6 | 213.3 | 497.1 | 806.8 | 1044.1 | 398.6 |
| 8.9 to 10.7 | 27.6 | 208.8 | 500.4 | 827.4 | 1075.0 | 369.2 |
| 10.7 to 12.5 | 19.9 | 156.2 | 369.2 | 605.1 | 815.2 | 265.0 |
| 12.5 to 14.3 | 13.1 | 92.0 | 220.5 | 378.2 | 501.3 | 157.8 |
| 14.3 to 16.1 | 16.5 | 105.3 | 250.5 | 433.0 | 571.2 | 160.3 |
| 16.1 to 17.9 | 9.4 | 64.3 | 159.9 | 282.6 | 394.9 | 118.4 |
| 17.9 to 19.7 | 12.4 | 74.8 | 187.2 | 313.3 | 445.8 | 129.6 |
| 19.7 to 21.4 | 7.5 | 44.0 | 109.3 | 185.7 | 277.4 | 79.2 |
| 21.4 to 23.2 | 1.6 | 7.9 | 22.9 | 44.4 | 54.8 | 17.4 |
| 23.2 to 25.0 | 2.5 | 13.4 | 34.4 | 55.9 | 83.7 | 25.1 |
| 26.8 to 28.6 | 2.0 | 8.1 | 21.3 | 35.6 | 51.8 | 6.3 |
| 28.6 to 30.4 | 1.9 | 13.5 | 34.9 | 60.5 | 86.3 | 22.0 |
| 30.4 to 32.2 | 2.8 | 16.9 | 45.7 | 78.2 | 119.4 | 28.3 |
| 32.2 to 33.9 | 3.3 | 20.7 | 54.2 | 95.8 | 132.2 | 29.2 |
| 33.9 to 35.7 | 1.9 | 12.5 | 31.1 | 55.8 | 78.3 | 18.0 |
| 35.7 to 37.5 | 2.4 | 11.5 | 31.1 | 57.9 | 78.7 | 15.4 |
| 37.5 to 39.3 | 4.6 | 24.8 | 62.4 | 107.6 | 157.3 | 30.4 |
| 39.3 to 41.1 | 1.6 | 9.5 | 25.2 | 49.0 | 64.1 | 10.4 |
| 41.1 to 42.9 | 1.0 | 5.2 | 13.3 | 22.2 | 33.1 | 4.7 |
| 42.9 to 44.7 | 0.2 | 0.7 | 1.8 | 4.5 | 5.4 | 0.9 |
| 44.7 to 46.5 | 1.8 | 6.9 | 21.9 | 36.4 | 47.4 | 7.2 |
| 46.5 to 48.2 | 1.0 | 3.4 | 11.3 | 19.1 | 25.6 | 3.4 |
| 66.1 to 67.9 | 0.8 | 3.1 | 8.9 | 10.8 | 15.4 | 0.8 |
| 67.9 to 69.7 | 1.5 | 6.5 | 17.6 | 23.5 | 33.8 | 2.1 |

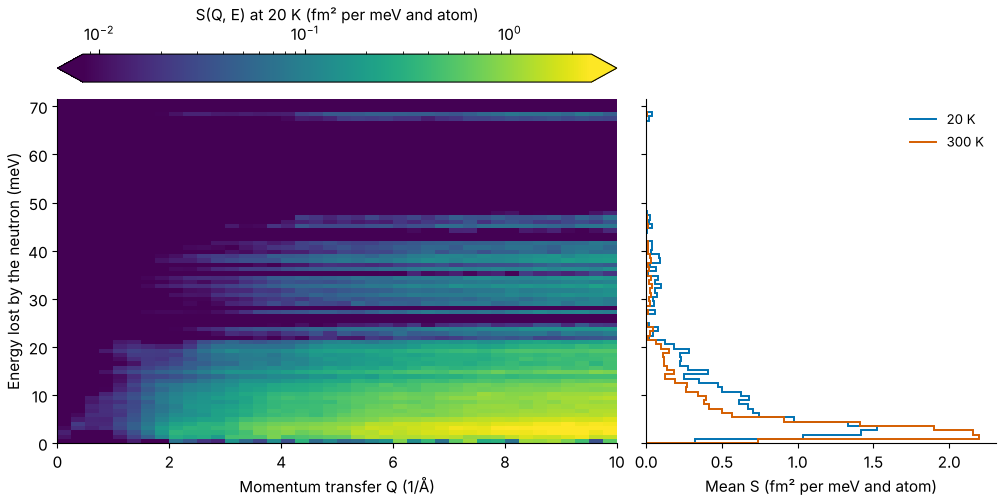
The coherent one-phonon scattering by a powder of F1 at 20 K (left, on a logarithmic scale), and its mean over Q from 2 to 10 1/Å at two temperatures (right). The speckle comes from sampling 100 vectors in each shell of Q.

These are the peaks of the mean spectrum at 20 K. A peak is a bin, 0.89 meV wide, that stands over three combined standard errors above the dip between it and any higher one. The search starts after the first bin that lies wholly above 0.1 THz, and at most the ten highest are listed.

| Energy (meV) | THz | S (fm² per meV and atom) | Standard error of S over ten batches of directions |
| --- | --- | --- | --- |
| 3.1 | 0.76 | 1.5212 | ±0.0187 |
| 9.4 | 2.27 | 0.6803 | ±0.0055 |
| 14.7 | 3.56 | 0.4065 | ±0.0052 |
| 19.2 | 4.64 | 0.2845 | ±0.0022 |
| 23.7 | 5.72 | 0.0785 | ±0.0015 |
| 30.8 | 7.45 | 0.0725 | ±0.0014 |
| 32.6 | 7.88 | 0.0950 | ±0.0014 |
| 34.4 | 8.32 | 0.0790 | ±0.0012 |
| 36.2 | 8.75 | 0.0662 | ±0.0015 |
| 38.0 | 9.18 | 0.0940 | ±0.0011 |

## Limits

As a test, six supercells were drawn from the harmonic phonons' own distribution of displacements, with zero-point motion. This is the rms force that the harmonic constants miss in them, as a share of the whole, at the first of 100, 300 and 600 K where it passes 40%. The test's supercell is smaller than the phonons', and has harmonic constants of its own. A large share need not shift an element's mean frequency much.

| T (K) | All atoms of F1 | Cl | Hg | Bi |
| --- | --- | --- | --- | --- |
| 300 | 66% | 74% | 40% | 33% |

The bars cover the sampling alone. Incoherent scattering, absorption, scattering by several phonons and the modes' widths are left out, as is which Q and E an instrument can reach. With the force constants interpolated between the supercell's own wave vectors, F1 has imaginary modes down to 0.11i THz, which are left out of any sum that meets them. At q = (1/8, 1/8, 1/8) in the conventional cell's reciprocal axes, interpolation gives 0.11i THz, and a supercell that holds that wave vector gives 0.16 THz. So that mode is an artefact of the interpolation. In F1 66% of the rms force at 300 K isn't harmonic, so its values at that temperature and above are rough. No separate long-range electric term is added to the phonons, so the splitting of longitudinal from transverse optical modes is missing at Γ and rough near it. Neutrons are strongly absorbed by natural Hg, and that absorption is left out. The potential has no spins, and magnetic scattering is left out.
